# Infrared spectrum and reflectivity: RbMgAuBr4, polymorph S3

The nominal charges in RbMgAuBr4 are Rb +1, Mg +2, Au +1 and Br -1.

## The lines

A vibration absorbs infrared light if it moves charge. Its dipole p is the sum over the atoms of the Born charge times the mass-weighted eigenvector over the root of the mass. The modes are from r²SCAN+rVV10 and the Born charges from r²SCAN, both in our DFT code. A line's strength, averaged over directions, is 974.88 |p|² in km/mol of cells, with p in e/√amu. For the strongest, at 287 cm⁻¹ (A), that is 974.88 × 0.81947 = 798.9 km/mol, or 199.7 for each of the cell's 4 formula units.

| cm⁻¹ | µm | Symmetry | Strength (km/mol per formula unit) | Share of all (%) | Share along x, y, z (%) | Kinetic energy and motion |
| --- | --- | --- | --- | --- | --- | --- |
| 23.9 | 418.2 | A | 0.368 | 0.0 | 99 0 1 | Br 64%, Au 27% |
| 26.8 | 373.2 | A | 0.156 | 0.0 | 2 46 52 | Br 48%, Au 41% |
| 29.7 | 336.2 | A | 0.286 | 0.0 | 0 19 81 | Au 58%, Br 33% |
| 30.1 | 332.2 | A | 0.340 | 0.0 | 24 41 34 | Br 47%, Au 38% |
| 34.0 | 294.3 | A | 0.676 | 0.1 | 30 4 67 | Au 57%, Br 32% |
| 35.5 | 281.7 | A | 0.588 | 0.1 | 70 25 5 | Au 53%, Br 25%, Rb 22% |
| 37.5 | 266.4 | A | 0.437 | 0.0 | 56 4 39 | Br 47%, Au 29%, Rb 24% |
| 39.5 | 253.0 | A | 0.113 | 0.0 | 99 0 0 | Au 49%, Br 33%, Rb 16% |
| 40.7 | 245.5 | A | 0.126 | 0.0 | 0 13 87 | Rb 53%, Br 30%, Au 17% |
| 41.8 | 239.1 | A | 0.180 | 0.0 | 88 12 0 | Br 53%, Rb 31% |
| 44.1 | 226.7 | A | 0.663 | 0.1 | 61 38 0 | Au 48%, Br 28%, Rb 23% |
| 47.1 | 212.2 | A | 0.829 | 0.1 | 82 0 18 | Br 61%, Rb 24% |
| 48.7 | 205.5 | A | 0.278 | 0.0 | 4 41 56 | Br 46%, Au 35%, Rb 17% |
| 49.9 | 200.2 | A | 1.45 | 0.2 | 90 6 4 | Br 42%, Rb 33%, Au 24% |
| 50.5 | 197.9 | A | 1.78 | 0.2 | 51 30 19 | Br 44%, Rb 36%, Au 17% |
| 53.4 | 187.1 | A | 0.533 | 0.1 | 6 37 57 | Br 59%, Rb 24%, Au 16% |
| 54.5 | 183.3 | A | 0.308 | 0.0 | 9 54 37 | Br 42%, Rb 36%, Au 20% |
| 56.1 | 178.2 | A | 3.02 | 0.3 | 49 21 30 | Br 37%, Rb 30%, Au 30% |
| 57.1 | 175.0 | A | 5.12 | 0.6 | 64 2 35 | Br 44%, Rb 35%, Au 18% |
| 57.7 | 173.3 | A | 4.83 | 0.5 | 55 44 1 | Rb 49%, Br 35% |
| 59.0 | 169.6 | A | 0.239 | 0.0 | 52 3 45 | Br 55%, Rb 22%, Au 21% |
| 61.8 | 161.9 | A | 1.39 | 0.2 | 3 0 97 | Br 62%, Rb 19%, Au 17% |
| 62.3 | 160.5 | A | 1.01 | 0.1 | 4 15 81 | Br 70%, Rb 22% |
| 64.2 | 155.7 | A | 1.21 | 0.1 | 37 21 42 | Br 51%, Au 27%, Rb 21% |
| 65.4 | 152.9 | A | 1.87 | 0.2 | 81 9 11 | Br 56%, Rb 24%, Au 18% |
| 66.5 | 150.3 | A | 0.485 | 0.1 | 83 1 17 | Br 45%, Rb 38%, Au 16% |
| 68.6 | 145.8 | A | 0.0539 | 0.0 | 9 91 0 | Br 42%, Au 31%, Rb 27% |
| 70.2 | 142.4 | A | 2.14 | 0.2 | 99 1 0 | Br 59%, Rb 23% |
| 71.8 | 139.3 | A | 2.46 | 0.3 | 93 0 7 | Br 76%, Rb 19% |
| 73.0 | 137.0 | A | 4.43 | 0.5 | 18 16 66 | Br 66%, Rb 30% |
| 75.8 | 132.0 | A | 3.77 | 0.4 | 36 37 27 | Br 63%, Rb 31% |
| 76.9 | 130.0 | A | 0.768 | 0.1 | 63 6 31 | Br 79% |
| 78.1 | 128.0 | A | 3.23 | 0.4 | 8 27 66 | Br 69%, Rb 19% |
| 79.8 | 125.4 | A | 4.62 | 0.5 | 60 38 3 | Br 66%, Rb 23% |
| 82.5 | 121.2 | A | 6.25 | 0.7 | 8 76 15 | Br 68%, Rb 24% |
| 83.7 | 119.5 | A | 3.68 | 0.4 | 11 56 32 | Br 72%, Rb 21% |
| 85.4 | 117.1 | A | 0.526 | 0.1 | 35 8 57 | Br 73%, Mg 18% |
| 86.5 | 115.5 | A | 0.610 | 0.1 | 76 15 9 | Br 68%, Rb 25% |
| 88.6 | 112.8 | A | 3.80 | 0.4 | 5 31 64 | Br 67%, Rb 27% |
| 88.9 | 112.5 | A | 0.263 | 0.0 | 16 82 3 | Br 61%, Rb 36% |
| 91.4 | 109.4 | A | 0.561 | 0.1 | 50 15 35 | Br 73%, Rb 22% |
| 93.9 | 106.5 | A | 4.10 | 0.5 | 15 44 41 | Br 52%, Rb 38% |
| 94.8 | 105.5 | A | 5.61 | 0.6 | 8 0 92 | Br 61%, Au 18%, Rb 18% |
| 96.0 | 104.1 | A | 5.22 | 0.6 | 7 93 1 | Br 58%, Au 30% |
| 96.4 | 103.7 | A | 7.98 | 0.9 | 9 75 16 | Br 53%, Au 28%, Rb 16% |
| 100.6 | 99.4 | A | 1.73 | 0.2 | 51 3 46 | Br 80% |
| 101.8 | 98.2 | A | 17.2 | 1.9 | 1 56 43 | Br 72% |
| 103.1 | 97.0 | A | 7.47 | 0.8 | 5 32 63 | Br 71% |
| 104.6 | 95.6 | A | 8.51 | 1.0 | 6 92 2 | Br 83% |
| 104.9 | 95.4 | A | 6.50 | 0.7 | 3 95 2 | Br 90% |
| 106.8 | 93.6 | A | 1.86 | 0.2 | 1 97 2 | Br 80%, Mg 16% |
| 109.7 | 91.1 | A | 5.92 | 0.7 | 30 69 0 | Br 81% |
| 113.3 | 88.2 | A | 0.758 | 0.1 | 85 12 3 | Br 95% |
| 115.0 | 87.0 | A | 0.780 | 0.1 | 3 65 32 | Br 95% |
| 118.6 | 84.3 | A | 0.0890 | 0.0 | 73 25 1 | Br 85% |
| 120.5 | 83.0 | A | 0.780 | 0.1 | 59 40 1 | Br 85% |
| 124.9 | 80.1 | A | 1.04 | 0.1 | 0 92 8 | Br 81% |
| 139.4 | 71.7 | A | 2.54 | 0.3 | 28 64 8 | Br 89% |
| 140.4 | 71.2 | A | 2.05 | 0.2 | 4 95 0 | Br 94% |
| 147.2 | 67.9 | A | 1.11 | 0.1 | 0 47 53 | Br 96% |
| 154.1 | 64.9 | A | 4.15 | 0.5 | 3 97 1 | Br 91%; stretches Mg–Br |
| 161.8 | 61.8 | A | 107 | 12.0 | 4 96 0 | Mg 58%, Br 42%; stretches Mg–Br |
| 164.2 | 60.9 | A | 48.9 | 5.5 | 5 95 0 | Br 55%, Mg 45%; stretches Mg–Br |
| 169.1 | 59.1 | A | 8.85 | 1.0 | 5 93 2 | Br 91%; stretches Au–Br |
| 185.6 | 53.9 | A | 0.461 | 0.1 | 9 91 1 | Br 99%; stretches Au–Br |
| 191.9 | 52.1 | A | 0.135 | 0.0 | 28 58 14 | Br 98%; stretches Au–Br |
| 195.3 | 51.2 | A | 14.0 | 1.6 | 97 2 0 | Br 64%, Mg 35%; stretches Mg–Br and Au–Br |
| 197.6 | 50.6 | A | 27.6 | 3.1 | 98 2 0 | Br 59%, Mg 40%; stretches Mg–Br |
| 208.3 | 48.0 | A | 146 | 16.3 | 94 6 0 | Mg 84%, Br 16%; stretches Mg–Br |
| 219.5 | 45.5 | A | 24.5 | 2.7 | 2 88 10 | Mg 81%, Br 18%; stretches Mg–Br |
| 221.8 | 45.1 | A | 2.83 | 0.3 | 35 8 57 | Br 61%, Au 36%; stretches Au–Br |
| 230.7 | 43.3 | A | 18.0 | 2.0 | 42 48 10 | Br 59%, Au 40%; stretches Au–Br |
| 233.9 | 42.8 | A | 20.5 | 2.3 | 0 11 89 | Br 62%, Au 36%; stretches Au–Br |
| 234.9 | 42.6 | A | 6.83 | 0.8 | 2 6 91 | Br 56%, Au 37%; stretches Au–Br |
| 242.5 | 41.2 | A | 15.2 | 1.7 | 95 0 5 | Mg 84%; stretches Mg–Br |
| 246.6 | 40.6 | A | 17.7 | 2.0 | 15 80 6 | Mg 81%, Br 18%; stretches Mg–Br |
| 261.5 | 38.2 | A | 43.6 | 4.9 | 95 0 5 | Mg 88%; stretches Mg–Br |
| 263.9 | 37.9 | A | 33.3 | 3.7 | 3 0 97 | Mg 88%; stretches Mg–Br |
| 270.5 | 37.0 | A | 1.87 | 0.2 | 5 7 87 | Mg 92%; stretches Mg–Br |
| 284.9 | 35.1 | A | 7.45 | 0.8 | 57 0 43 | Mg 91%; stretches Mg–Br |
| 286.8 | 34.9 | A | 200 | 22.3 | 0 0 99 | Mg 88%; stretches Mg–Br |

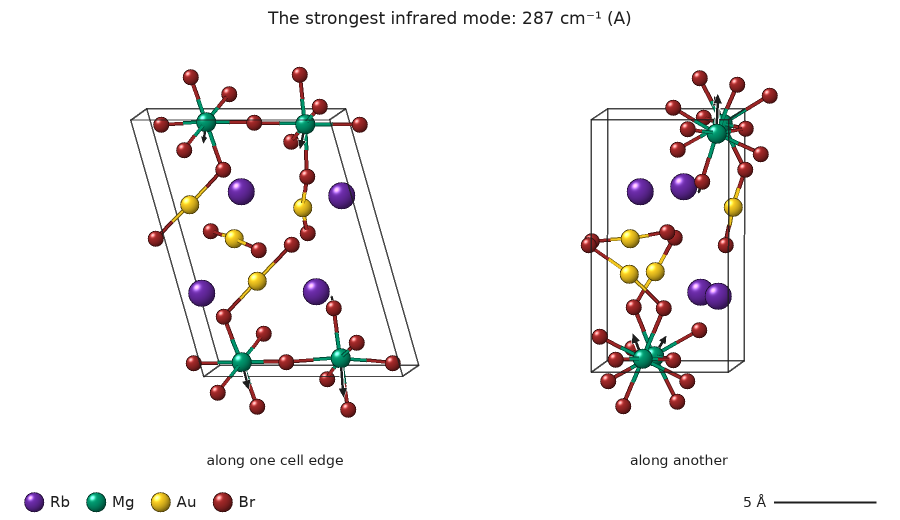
The strongest infrared mode of polymorph S3 of RbMgAuBr4, at 287 cm⁻¹ (A). Its kinetic energy and motion: Mg 88%; stretches Mg–Br. The arrows give the atoms' displacements, much enlarged and seen along two edges of the cell. Those under 15% of the largest are left out.

## The spectrum

A line's oscillator tensor is S(αβ) = 4π(e²/4πε₀) p(α) p(β)/V, with e²/4πε₀ = 14.400 eV Å and V = 834.66 Å³, times 521.47² to put it in cm⁻². With ε∞, from the permittivity's run, in the last row:

| cm⁻¹ | S xx | yy | zz | yz | xz | xy |
| --- | --- | --- | --- | --- | --- | --- |
| 23.9 | 88 | 0 | 1 | 0 | 7 | -3 |
| 26.8 | 1 | 17 | 20 | 19 | -4 | -3 |
| 29.7 | 0 | 13 | 56 | 27 | -4 | -2 |
| 30.1 | 20 | 34 | 28 | -31 | -24 | 26 |
| 34.0 | 49 | 6 | 109 | -26 | -73 | 17 |
| 35.5 | 100 | 36 | 7 | -15 | 26 | -60 |
| 37.5 | 60 | 5 | 41 | 14 | -50 | -17 |
| 39.5 | 27 | 0 | 0 | 0 | 1 | -2 |
| 40.7 | 0 | 4 | 26 | -10 | 1 | 0 |
| 41.8 | 38 | 5 | 0 | 0 | 1 | -14 |
| 44.1 | 98 | 62 | 1 | 6 | 8 | 78 |
| 47.1 | 164 | 0 | 36 | -4 | 77 | -8 |
| 48.7 | 2 | 27 | 37 | 32 | -10 | -8 |
| 49.9 | 314 | 22 | 13 | -17 | 63 | -84 |
| 50.5 | 219 | 131 | 82 | -103 | 134 | -169 |
| 53.4 | 8 | 47 | 74 | 59 | 24 | 19 |
| 54.5 | 7 | 40 | 28 | 33 | 14 | 17 |
| 56.1 | 361 | 151 | 220 | -182 | 282 | -233 |
| 57.1 | 788 | 22 | 429 | 96 | -582 | -131 |
| 57.7 | 642 | 520 | 6 | -58 | -64 | 578 |
| 59.0 | 30 | 2 | 26 | 7 | -28 | -7 |
| 61.8 | 9 | 1 | 326 | -20 | -53 | 3 |
| 62.3 | 11 | 36 | 197 | -85 | 46 | -20 |
| 64.2 | 108 | 60 | 124 | -87 | -116 | 81 |
| 65.4 | 365 | 39 | 49 | 44 | -133 | -120 |
| 66.5 | 97 | 1 | 20 | -4 | 44 | -8 |
| 68.6 | 1 | 12 | 0 | -1 | 0 | 4 |
| 70.2 | 513 | 4 | 0 | 1 | -8 | -44 |
| 71.8 | 554 | 1 | 41 | 6 | -150 | -23 |
| 73.0 | 195 | 167 | 710 | 344 | 372 | 180 |
| 75.8 | 325 | 341 | 247 | -290 | -283 | 333 |
| 76.9 | 117 | 11 | 57 | 26 | -82 | -37 |
| 78.1 | 61 | 208 | 513 | 327 | -177 | -113 |
| 79.8 | 665 | 423 | 30 | 112 | 140 | 531 |
| 82.5 | 126 | 1154 | 232 | -517 | 171 | -381 |
| 83.7 | 100 | 502 | 288 | 380 | -170 | -224 |
| 85.4 | 45 | 10 | 72 | -27 | -57 | 21 |
| 86.5 | 112 | 23 | 13 | -17 | 38 | -50 |
| 88.6 | 45 | 286 | 587 | 410 | 162 | 113 |
| 88.9 | 10 | 52 | 2 | 9 | 4 | 23 |
| 91.4 | 68 | 21 | 47 | -31 | -57 | 37 |
| 93.9 | 152 | 436 | 404 | -420 | 248 | -258 |
| 94.8 | 104 | 1 | 1252 | 41 | 361 | 12 |
| 96.0 | 83 | 1169 | 11 | -114 | 30 | -311 |
| 96.4 | 171 | 1453 | 305 | 666 | -229 | -499 |
| 100.6 | 212 | 13 | 193 | -51 | 202 | -53 |
| 101.8 | 61 | 2331 | 1779 | -2036 | -331 | 378 |
| 103.1 | 96 | 582 | 1130 | 811 | 329 | 236 |
| 104.6 | 127 | 1889 | 43 | 285 | -74 | -490 |
| 104.9 | 53 | 1494 | 25 | 194 | 37 | 281 |
| 106.8 | 6 | 437 | 7 | -55 | 7 | -52 |
| 109.7 | 437 | 994 | 1 | 35 | -23 | -659 |
| 113.3 | 156 | 22 | 5 | 11 | -29 | -59 |
| 115.0 | 6 | 122 | 61 | 86 | -19 | -26 |
| 118.6 | 16 | 5 | 0 | -1 | 2 | -9 |
| 120.5 | 112 | 75 | 1 | -9 | -11 | 92 |
| 124.9 | 1 | 231 | 19 | 66 | 4 | 15 |
| 139.4 | 171 | 397 | 48 | 137 | -90 | -260 |
| 140.4 | 22 | 472 | 2 | -31 | -7 | 101 |
| 147.2 | 0 | 127 | 141 | 134 | 4 | 4 |
| 154.1 | 27 | 968 | 7 | 83 | 14 | 163 |
| 161.8 | 1074 | 24869 | 29 | 856 | -178 | -5168 |
| 164.2 | 641 | 11190 | 0 | 33 | -8 | -2679 |
| 169.1 | 112 | 1992 | 37 | 273 | -65 | -473 |
| 185.6 | 10 | 101 | 1 | -9 | -3 | 31 |
| 191.9 | 9 | 19 | 5 | -9 | -6 | 13 |
| 195.3 | 3289 | 83 | 3 | -16 | -103 | 522 |
| 197.6 | 6550 | 114 | 7 | 28 | 215 | 866 |
| 208.3 | 33189 | 2013 | 14 | 167 | 676 | 8173 |
| 219.5 | 131 | 5210 | 590 | -1753 | -278 | 827 |
| 221.8 | 238 | 57 | 391 | -149 | 305 | -117 |
| 230.7 | 1846 | 2083 | 423 | 939 | 884 | 1961 |
| 233.9 | 1 | 552 | 4412 | 1560 | -48 | -17 |
| 234.9 | 38 | 106 | 1507 | 400 | -239 | -63 |
| 242.5 | 3472 | 6 | 195 | -34 | -822 | 145 |
| 246.6 | 635 | 3408 | 239 | -902 | 389 | -1471 |
| 261.5 | 10064 | 0 | 491 | -8 | 2222 | -35 |
| 263.9 | 280 | 0 | 7768 | 51 | -1476 | -10 |
| 270.5 | 25 | 33 | 395 | -115 | -99 | 29 |
| 284.9 | 1033 | 2 | 767 | 41 | -890 | -47 |
| 286.8 | 221 | 24 | 48066 | -1065 | 3262 | -72 |
| ε∞ | 3.439 | 3.423 | 3.508 | 0.076 | 0.085 | -0.004 |

Each line is a damped oscillator, which adds S/(ω₀² − ω² − iγω) to ε∞. A harmonic calculation gives no γ, so for drawing and tabulating the curves it is set to 3 cm⁻¹ plus 2% of ω₀, which is a setting and not a result. The peaks' heights rest on that, and their areas don't. With the complex index N = √ε, the reflectivity at normal incidence is |(N − 1)/(N + 1)|² and the absorption coefficient is 4πω Im N, with ω in cm⁻¹. Where a line is strong enough for its longitudinal frequency to lie well above it compared with the damping, the real part of the permittivity along its polarisation is negative over much of the range between the two, so light of that polarisation is strongly reflected there (a reststrahlen band), with a peak reflectivity that depends on the assumed damping. The permittivity has off-diagonal entries, which mix the polarisations, so these curves from its diagonal are approximate.

| cm⁻¹ | ε xx (real, imaginary) | ε yy (real, imaginary) | ε zz (real, imaginary) | Reflectivity along x, y, z (%) | Mean absorption (cm⁻¹) |
| --- | --- | --- | --- | --- | --- |
| 4 | 6.93, 0.02 | 7.29, 0.01 | 6.13, 0.01 | 20.2 21.1 18.0 | 0.108 |
| 8 | 6.97, 0.03 | 7.31, 0.02 | 6.16, 0.02 | 20.3 21.2 18.1 | 0.460 |
| 12 | 7.06, 0.06 | 7.36, 0.03 | 6.21, 0.03 | 20.5 21.3 18.3 | 1.16 |
| 16 | 7.22, 0.10 | 7.42, 0.05 | 6.29, 0.05 | 20.9 21.4 18.5 | 2.56 |
| 20 | 7.52, 0.26 | 7.53, 0.07 | 6.43, 0.09 | 21.7 21.7 18.9 | 6.59 |
| 24 | 7.23, 1.19 | 7.70, 0.15 | 6.67, 0.21 | 21.4 22.1 19.5 | 29.2 |
| 28 | 7.27, 0.45 | 7.76, 0.42 | 6.84, 0.68 | 21.1 22.3 20.1 | 33.6 |
| 32 | 7.76, 0.70 | 7.56, 0.39 | 6.45, 0.88 | 22.4 21.8 19.2 | 49.3 |
| 36 | 7.43, 1.45 | 7.64, 0.47 | 5.98, 0.80 | 22.0 22.0 17.9 | 77.7 |
| 40 | 7.58, 1.05 | 7.94, 0.34 | 6.19, 0.52 | 22.1 22.7 18.3 | 59.3 |
| 44 | 8.21, 1.57 | 8.18, 0.67 | 6.63, 0.42 | 23.8 23.3 19.5 | 86.9 |
| 48 | 8.59, 2.67 | 8.60, 0.83 | 7.09, 0.90 | 25.5 24.3 20.9 | 153 |
| 52 | 7.43, 2.94 | 8.49, 1.30 | 7.31, 1.33 | 23.6 24.3 21.7 | 217 |
| 56 | 8.51, 6.49 | 8.69, 2.56 | 7.29, 3.11 | 30.7 25.6 23.6 | 479 |
| 60 | 3.12, 3.46 | 6.75, 1.57 | 6.02, 2.39 | 17.9 20.5 19.9 | 416 |
| 64 | 5.33, 2.72 | 7.64, 1.02 | 4.94, 2.20 | 19.0 22.2 17.0 | 332 |
| 68 | 5.40, 2.79 | 8.36, 0.81 | 5.82, 1.23 | 19.3 23.8 17.8 | 278 |
| 72 | 4.12, 4.16 | 9.43, 1.40 | 6.81, 2.76 | 21.1 26.2 22.1 | 506 |
| 76 | 3.78, 2.96 | 9.71, 2.64 | 5.42, 2.90 | 16.7 27.5 19.5 | 553 |
| 80 | 3.17, 2.96 | 9.66, 4.02 | 4.83, 2.26 | 15.9 28.8 16.8 | 637 |
| 84 | 3.08, 1.58 | 6.85, 4.60 | 5.10, 2.34 | 10.4 25.5 17.7 | 626 |
| 88 | 3.60, 1.04 | 8.10, 2.76 | 5.66, 2.60 | 10.6 24.7 19.4 | 473 |
| 92 | 4.22, 1.03 | 10.12, 3.43 | 6.17, 3.08 | 12.7 28.9 21.4 | 533 |
| 96 | 4.07, 1.34 | 9.18, 7.86 | 3.91, 4.48 | 12.8 33.5 22.0 | 1022 |
| 100 | 4.22, 1.12 | 8.66, 7.23 | 4.74, 4.56 | 12.8 32.1 22.9 | 993 |
| 104 | 4.12, 1.07 | 3.95, 10.96 | 0.14, 4.53 | 12.4 38.7 28.8 | 1615 |
| 108 | 4.33, 0.98 | 0.29, 5.59 | 0.90, 1.28 | 13.0 31.6 7.2 | 1104 |
| 112 | 3.97, 0.87 | 1.05, 2.67 | 1.98, 0.60 | 11.6 16.0 3.8 | 649 |
| 116 | 4.12, 0.46 | 2.71, 1.38 | 2.51, 0.41 | 11.7 8.8 5.4 | 317 |
| 120 | 4.40, 0.41 | 3.98, 1.00 | 2.90, 0.25 | 12.7 11.9 6.9 | 210 |
| 124 | 4.55, 0.24 | 4.84, 1.00 | 3.20, 0.20 | 13.1 14.7 8.0 | 176 |
| 128 | 4.81, 0.18 | 5.47, 0.79 | 3.40, 0.15 | 14.0 16.4 8.8 | 134 |
| 132 | 5.04, 0.19 | 6.43, 0.77 | 3.60, 0.12 | 14.8 19.1 9.6 | 125 |
| 136 | 5.28, 0.25 | 7.48, 1.10 | 3.76, 0.13 | 15.5 21.9 10.2 | 165 |
| 140 | 5.33, 0.40 | 7.97, 1.94 | 3.86, 0.17 | 15.7 23.6 10.6 | 275 |
| 144 | 5.48, 0.26 | 8.80, 1.66 | 3.98, 0.17 | 16.1 25.1 11.1 | 227 |
| 148 | 5.77, 0.26 | 10.67, 2.20 | 3.97, 0.23 | 17.0 28.9 11.0 | 277 |
| 152 | 6.10, 0.34 | 13.43, 3.91 | 4.04, 0.12 | 18.0 33.9 11.3 | 400 |
| 156 | 6.49, 0.54 | 16.95, 7.92 | 4.15, 0.10 | 19.1 40.0 11.7 | 698 |
| 160 | 6.84, 1.27 | 19.19, 23.06 | 4.25, 0.10 | 20.5 51.5 12.0 | 1736 |
| 164 | 5.91, 1.62 | -7.18, 27.87 | 4.32, 0.10 | 18.5 63.8 12.3 | 3156 |
| 168 | 5.96, 0.87 | -11.38, 11.11 | 4.40, 0.11 | 17.8 69.8 12.6 | 2742 |
| 172 | 6.48, 0.62 | -8.13, 4.72 | 4.46, 0.09 | 19.2 73.4 12.8 | 2237 |
| 176 | 7.12, 0.61 | -4.98, 2.29 | 4.55, 0.08 | 20.8 73.2 13.1 | 1784 |
| 180 | 7.86, 0.75 | -2.94, 1.39 | 4.64, 0.08 | 22.6 68.6 13.4 | 1443 |
| 184 | 8.80, 1.06 | -1.58, 1.02 | 4.74, 0.09 | 24.8 57.7 13.7 | 1168 |
| 188 | 10.12, 1.75 | -0.64, 0.80 | 4.84, 0.10 | 27.7 39.7 14.1 | 952 |
| 192 | 11.95, 3.70 | 0.17, 0.69 | 4.94, 0.11 | 31.8 12.8 14.4 | 865 |
| 196 | 11.34, 8.09 | 0.81, 0.71 | 5.05, 0.13 | 35.5 3.4 14.8 | 1258 |
| 200 | 8.82, 7.70 | 1.39, 0.73 | 5.18, 0.15 | 33.0 2.7 15.2 | 1285 |
| 204 | 12.30, 10.72 | 2.09, 1.04 | 5.34, 0.18 | 39.2 5.7 15.7 | 1542 |
| 208 | 3.87, 22.88 | 2.09, 1.91 | 5.53, 0.23 | 53.4 10.0 16.3 | 3283 |
| 212 | -8.26, 11.17 | 1.97, 1.53 | 5.76, 0.31 | 63.2 7.8 17.0 | 3469 |
| 216 | -5.16, 4.41 | 2.76, 2.21 | 6.06, 0.53 | 62.4 12.2 17.9 | 2871 |
| 220 | -2.55, 2.49 | 1.19, 3.62 | 6.12, 0.94 | 52.5 20.7 18.3 | 2841 |
| 224 | -0.90, 1.76 | 0.45, 1.89 | 6.21, 0.95 | 34.0 14.7 18.6 | 2114 |
| 228 | 0.35, 1.77 | 1.20, 1.63 | 6.81, 1.40 | 14.9 8.7 20.5 | 1683 |
| 232 | 0.52, 1.89 | 0.81, 1.85 | 6.73, 3.02 | 14.2 11.9 22.4 | 2135 |
| 236 | 1.21, 1.47 | 0.77, 1.16 | 4.32, 3.02 | 7.6 7.0 17.8 | 1816 |
| 240 | 1.95, 2.06 | 1.34, 0.94 | 4.40, 1.43 | 10.7 3.9 14.0 | 1394 |
| 244 | 1.13, 2.43 | 1.70, 1.52 | 5.05, 1.01 | 14.3 7.5 15.3 | 1678 |
| 248 | 1.23, 1.59 | 0.60, 1.74 | 5.61, 0.90 | 8.3 12.5 16.9 | 1663 |
| 252 | 2.08, 1.36 | 0.53, 0.76 | 6.31, 0.96 | 7.1 6.1 18.9 | 1147 |
| 256 | 3.05, 2.10 | 0.89, 0.39 | 7.16, 1.39 | 12.3 1.1 21.4 | 1106 |
| 260 | 2.62, 4.50 | 1.18, 0.25 | 7.95, 2.73 | 22.1 0.5 24.4 | 1882 |
| 264 | -0.76, 3.75 | 1.39, 0.18 | 6.50, 4.54 | 32.2 0.8 24.9 | 2693 |
| 268 | -0.63, 1.60 | 1.55, 0.15 | 5.60, 3.04 | 29.7 1.3 20.2 | 1979 |
| 272 | 0.09, 0.84 | 1.68, 0.12 | 6.90, 2.54 | 14.9 1.7 22.0 | 1299 |
| 276 | 0.64, 0.57 | 1.79, 0.10 | 8.78, 3.28 | 3.5 2.1 26.5 | 1055 |
| 280 | 1.06, 0.54 | 1.89, 0.09 | 11.17, 6.13 | 1.6 2.5 33.0 | 1376 |
| 284 | 1.20, 0.71 | 1.97, 0.08 | 11.13, 14.32 | 2.5 2.9 42.9 | 2631 |
| 288 | 1.08, 0.55 | 2.04, 0.07 | -2.72, 18.01 | 1.6 3.1 55.1 | 4241 |
| 292 | 1.24, 0.30 | 2.11, 0.06 | -6.84, 7.99 | 0.7 3.4 61.9 | 3793 |
| 296 | 1.44, 0.20 | 2.17, 0.05 | -4.68, 3.60 | 1.0 3.7 63.0 | 2979 |
| 300 | 1.61, 0.15 | 2.23, 0.05 | -2.89, 1.96 | 1.5 3.9 60.7 | 2339 |
| 304 | 1.74, 0.12 | 2.28, 0.04 | -1.68, 1.22 | 1.9 4.1 55.0 | 1821 |
| 308 | 1.85, 0.10 | 2.33, 0.04 | -0.84, 0.83 | 2.4 4.3 44.9 | 1360 |
| 312 | 1.95, 0.09 | 2.37, 0.04 | -0.22, 0.60 | 2.7 4.5 28.4 | 917 |
| 316 | 2.03, 0.08 | 2.41, 0.03 | 0.24, 0.46 | 3.1 4.7 10.5 | 543 |
| 320 | 2.11, 0.07 | 2.45, 0.03 | 0.60, 0.36 | 3.4 4.9 2.6 | 344 |
| 324 | 2.18, 0.06 | 2.49, 0.03 | 0.89, 0.29 | 3.7 5.0 0.6 | 246 |
| 328 | 2.24, 0.06 | 2.52, 0.03 | 1.13, 0.24 | 3.9 5.2 0.4 | 191 |
| 332 | 2.29, 0.05 | 2.55, 0.02 | 1.33, 0.20 | 4.2 5.3 0.7 | 155 |
| 336 | 2.34, 0.05 | 2.58, 0.02 | 1.50, 0.17 | 4.4 5.4 1.1 | 129 |
| 340 | 2.39, 0.04 | 2.61, 0.02 | 1.65, 0.15 | 4.6 5.5 1.6 | 111 |
| 344 | 2.43, 0.04 | 2.64, 0.02 | 1.77, 0.13 | 4.8 5.6 2.1 | 96.6 |
| 348 | 2.47, 0.04 | 2.66, 0.02 | 1.89, 0.11 | 5.0 5.8 2.5 | 85.3 |
| 352 | 2.51, 0.03 | 2.68, 0.02 | 1.98, 0.10 | 5.1 5.9 2.9 | 76.3 |
| 356 | 2.54, 0.03 | 2.71, 0.02 | 2.07, 0.09 | 5.3 5.9 3.3 | 68.8 |
| 360 | 2.58, 0.03 | 2.73, 0.02 | 2.15, 0.08 | 5.4 6.0 3.6 | 62.5 |
| 364 | 2.61, 0.03 | 2.75, 0.02 | 2.22, 0.07 | 5.5 6.1 3.9 | 57.2 |

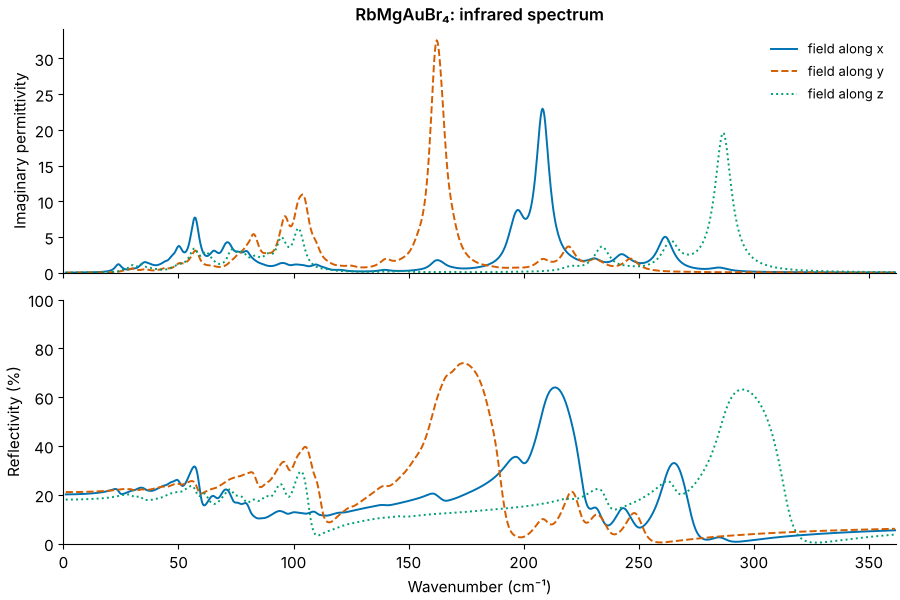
The imaginary permittivity (top) and the reflectivity at normal incidence (bottom) of polymorph S3 of RbMgAuBr4, for light polarised along each Cartesian axis. Each line has an assumed width of 3 cm⁻¹ plus 2% of its frequency.

Without damping, the widest bands of negative permittivity are 209–221 cm⁻¹ along x; 169–191 cm⁻¹ along y; 287–314 cm⁻¹ along z. Each ends at any weak mode's break, so the whole band can be much wider.

## Error bars

The whole strength is 895 ± 97 km/mol per formula unit. Worked out again, it changes by 96.5 with the Born charges raised by the program's estimate of their error.

The error bars are numerical, and rounded up. They leave out the functional's own error, which is usually the larger, and all effects of temperature.

## Limits

Widths are assumed. Overtones, combinations, free carriers and the shifts that a powder's grains cause are left out.
